# The search for the structures of KRbTlV3Cl9

The nominal charges in KRbTlV3Cl9 are K +1, Rb +1, Tl +1, V +2 and Cl -1. A search relaxed 29667 starts, in cells of up to 60 atoms, and found 2789 distinct states, numbered from the lowest. These energies come from a learned interatomic potential, not from DFT, and are for static structures at zero pressure. They are in meV per atom above the lowest state. A structure is given by its space group, its conventional cell in Å and degrees, and one atom of each site, with its Wyckoff position and fractional coordinates. Wave vectors and meshes refer to the primitive cell that was calculated, which isn't always the one printed. An atom's neighbours are those within 1.2 times the distance of its nearest, with each distance scaled by the two atoms' covalent radii, and any within the sum of those radii.

## The course of the search

Of the states, 1314 lie within 5 meV/atom of the lowest, 1340 within 10, 1426 within 25, 1995 within 50 and 2515 within 100. After the first search, 3 more lineages each began from starts of their own, and then all were merged. Before the merger the first search ended at +0.1 meV/atom, and the others at 0.0, +0.1 and +0.1. No start reached the lowest state directly: it came from changing or reordering another. Within 50 meV/atom of it, starts reached 1974 states, 1369 of them only once and 213 twice. By the Chao1 estimate about 4376 more in that range were missed.

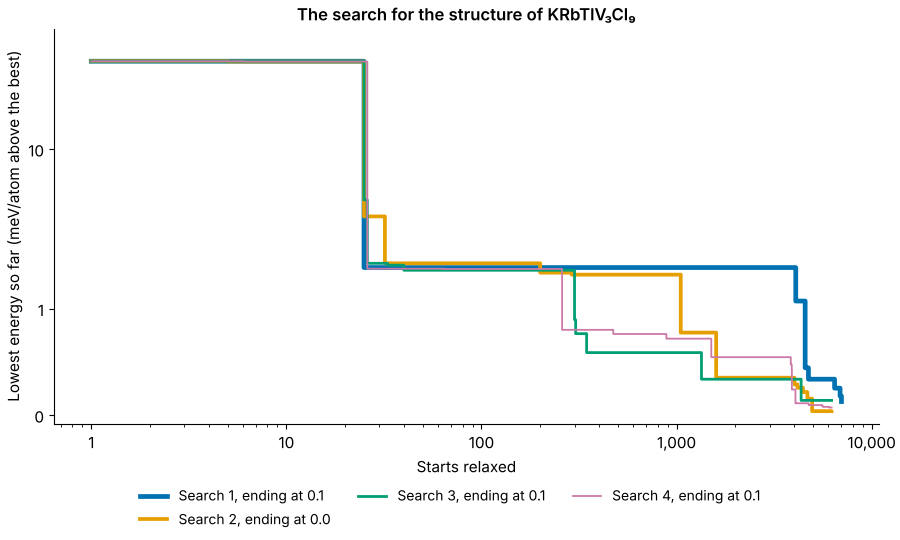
The lowest energy against the number of starts in 4 independent searches, which ended at 0.1, 0.0, 0.1 and 0.1 meV/atom above the lowest state. The first search's last step came from reordering its atoms. They were then merged, and 3,960 more starts, not shown, found nothing lower. The energy axis is linear up to 1 meV/atom and logarithmic above.

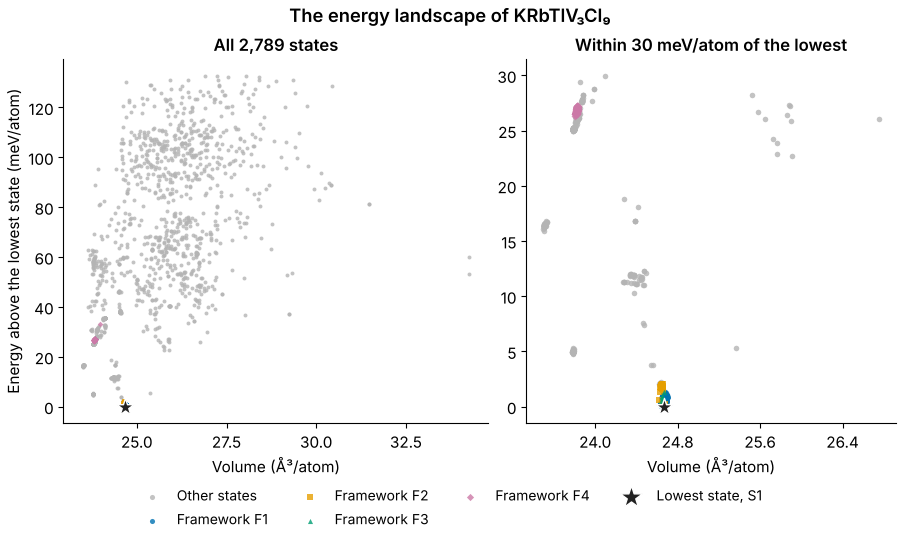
The energy and volume of the 2,789 states that the search relaxed fully, of which 1,765 lie within 30 meV/atom of the lowest. The lowest, S1, has space group P-1 and 24.66 Å³/atom. Only the lower starts were followed to the end, so high states are under-counted. A framework's colour marks any state that loosely matches its geometry, in a cell of any size.

## The low-lying structures

S1, with 60 atoms in the cell that was calculated:
P-1; a 6.070, b 13.638, c 18.152, α 80.1, β 89.1, γ 88.7
K 2i 0.255 0.474 0.612
K 2i 0.755 0.192 0.723
Rb 2i 0.760 0.026 0.388
Rb 2i 0.772 0.692 0.721
Tl 2i 0.737 0.860 0.052
Tl 2i 0.243 0.641 0.946
V 2i 0.416 0.585 0.166
V 2i 0.559 0.082 0.166
V 2i 0.424 0.253 0.502
V 2i 0.941 0.918 0.834
V 2i 0.923 0.253 0.502
V 2i 0.084 0.414 0.834
Cl 2i 0.677 0.280 0.393
Cl 2i 0.169 0.229 0.611
Cl 2i 0.305 0.055 0.275
Cl 2i 0.694 0.781 0.887
Cl 2i 0.199 0.807 0.779
Cl 2i 0.663 0.363 0.557
Cl 2i 0.181 0.142 0.447
Cl 2i 0.162 0.722 0.113
Cl 2i 0.168 0.390 0.449
Cl 2i 0.187 0.891 0.943
Cl 2i 0.671 0.449 0.221
Cl 2i 0.839 0.439 0.725
Cl 2i 0.331 0.391 0.943
Cl 2i 0.173 0.475 0.111
Cl 2i 0.344 0.304 0.779
Cl 2i 0.816 0.945 0.218
Cl 2i 0.678 0.116 0.556
Cl 2i 0.318 0.972 0.111
Rb has 11 or 12 Cl at 3.33–3.98 Å (uncounted ones from 4.02); K has 9 Cl at 3.12–3.53 Å; Tl has 9 or 10 Cl at 3.20–3.87 Å (uncounted ones from 3.88); V has 6 Cl at 2.46–2.48 Å.
Volume 24.66 Å³/atom. Energy 0.0 meV/atom.
By those neighbours, the Rb polyhedra share corners, edges and faces with one another and form chains; the K polyhedra share corners and edges with one another and form chains; the Tl polyhedra share corners, edges and faces with one another and form sheets; the V polyhedra share faces with one another and form chains. All the bonds between cations and anions together form a three-dimensional network.

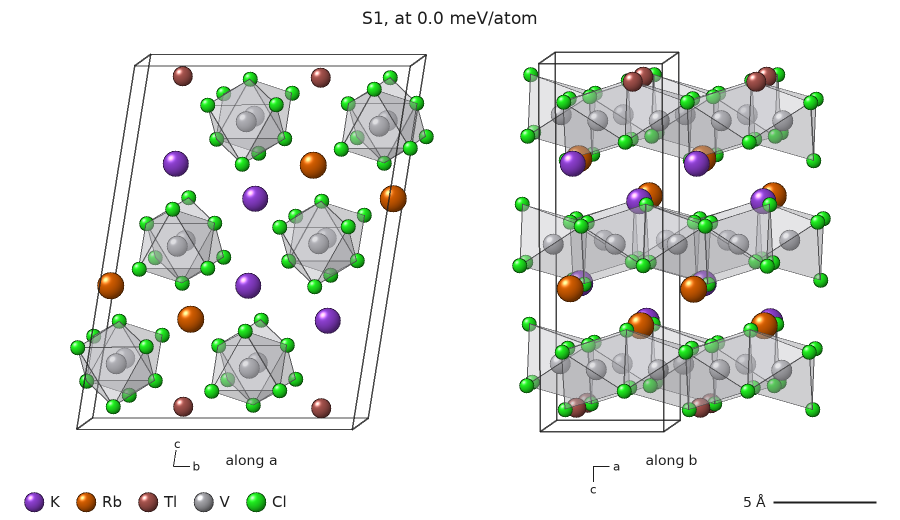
S1, at 0.0 meV/atom, seen along a (left) and along b (right), with its conventional cell outlined. Polyhedra are drawn round V, and the bonds of Rb, K and Tl are left out.

S2, with 30 atoms in the cell that was calculated:
Cm; a 35.310, b 6.910, c 6.061, α 90.0, β 91.0, γ 90.0
K 2a 0.223 0.500 0.105
K 2a 0.281 0.000 0.629
Rb 2a 0.056 0.000 0.071
Rb 2a 0.114 0.500 0.555
Tl 2a 0.445 0.500 0.648
Tl 2a 0.389 0.000 0.158
V 2a 0.500 0.000 0.349
V 2a 0.500 0.000 0.848
V 2a 0.170 0.000 0.267
V 2a 0.170 0.000 0.767
V 2a 0.334 0.500 0.466
V 2a 0.334 0.500 0.967
Cl 4b 0.472 0.756 0.094
Cl 4b 0.028 0.255 0.602
Cl 2a 0.445 0.000 0.592
Cl 2a 0.055 0.500 0.105
Cl 4b 0.142 0.755 0.015
Cl 4b 0.198 0.757 0.519
Cl 2a 0.114 0.000 0.511
Cl 2a 0.225 0.000 0.021
Cl 4b 0.306 0.256 0.215
Cl 4b 0.361 0.256 0.720
Cl 2a 0.279 0.500 0.713
Cl 2a 0.389 0.500 0.223
Rb has 12 Cl at 3.35–4.01 Å; K has 9 Cl at 3.11–3.49 Å; Tl has 9 Cl at 3.22–3.48 Å; V has 6 Cl at 2.46–2.48 Å.
Volume 24.64 Å³/atom. Energy 0.0 meV/atom.
By those neighbours, the Rb polyhedra share corners and faces with one another and form sheets; the K polyhedra share corners and edges with one another and form sheets; the Tl polyhedra share corners and edges with one another and form sheets; the V polyhedra share faces with one another and form chains. All the bonds between cations and anions together form a three-dimensional network.

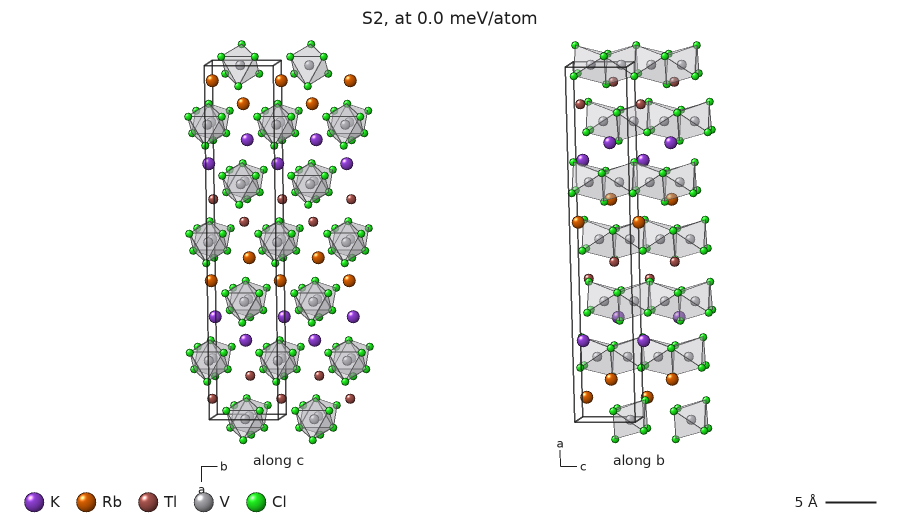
S2, at 0.0 meV/atom, seen along c (left) and along b (right), with its conventional cell outlined. Polyhedra are drawn round V, and the bonds of Rb, K and Tl are left out.

S3, with 60 atoms in the cell that was calculated:
P1; a 6.063, b 6.911, c 35.299, α 90.0, β 89.0, γ 90.0
K 0.903 0.501 0.222
K 0.376 0.002 0.281
K 0.900 0.001 0.722
K 0.377 0.502 0.780
Rb 0.933 0.502 0.555
Rb 0.343 0.001 0.947
Rb 0.449 0.001 0.613
Rb 0.827 0.502 0.889
Tl 0.920 0.002 0.058
Tl 0.355 0.501 0.444
Tl 0.431 0.502 0.114
Tl 0.845 0.002 0.388
V 0.655 0.001 0.499
V 0.156 0.001 0.499
V 0.741 0.002 0.169
V 0.241 0.002 0.169
V 0.537 0.501 0.333
V 0.036 0.501 0.333
V 0.620 0.502 0.003
V 0.119 0.502 0.003
V 0.738 0.501 0.669
V 0.237 0.502 0.669
V 0.539 0.002 0.833
V 0.039 0.002 0.833
Cl 0.910 0.758 0.471
Cl 0.365 0.258 0.031
Cl 0.909 0.245 0.471
Cl 0.365 0.745 0.031
Cl 0.412 0.001 0.444
Cl 0.863 0.502 0.058
Cl 0.995 0.757 0.142
Cl 0.489 0.759 0.198
Cl 0.994 0.245 0.141
Cl 0.489 0.246 0.197
Cl 0.498 0.000 0.114
Cl 0.987 0.003 0.224
Cl 0.789 0.257 0.305
Cl 0.283 0.258 0.361
Cl 0.789 0.744 0.305
Cl 0.283 0.746 0.360
Cl 0.291 0.500 0.278
Cl 0.780 0.502 0.388
Cl 0.873 0.257 0.975
Cl 0.402 0.757 0.527
Cl 0.873 0.746 0.975
Cl 0.402 0.246 0.527
Cl 0.376 0.501 0.948
Cl 0.899 0.002 0.555
Cl 0.990 0.256 0.641
Cl 0.486 0.258 0.697
Cl 0.990 0.747 0.641
Cl 0.486 0.745 0.697
Cl 0.494 0.501 0.614
Cl 0.984 0.501 0.724
Cl 0.791 0.759 0.805
Cl 0.287 0.756 0.861
Cl 0.791 0.245 0.805
Cl 0.286 0.247 0.861
Cl 0.293 0.002 0.778
Cl 0.783 0.002 0.889
Rb has 12 Cl at 3.35–4.01 Å; K has 9 Cl at 3.11–3.51 Å; Tl has 9 Cl at 3.21–3.49 Å; V has 6 Cl at 2.46–2.48 Å.
Volume 24.65 Å³/atom. Energy +0.1 meV/atom.
By those neighbours, the Rb polyhedra share corners and faces with one another and form sheets; the K polyhedra share corners and edges with one another and form sheets; the Tl polyhedra share corners and edges with one another and form sheets; the V polyhedra share faces with one another and form chains. All the bonds between cations and anions together form a three-dimensional network.

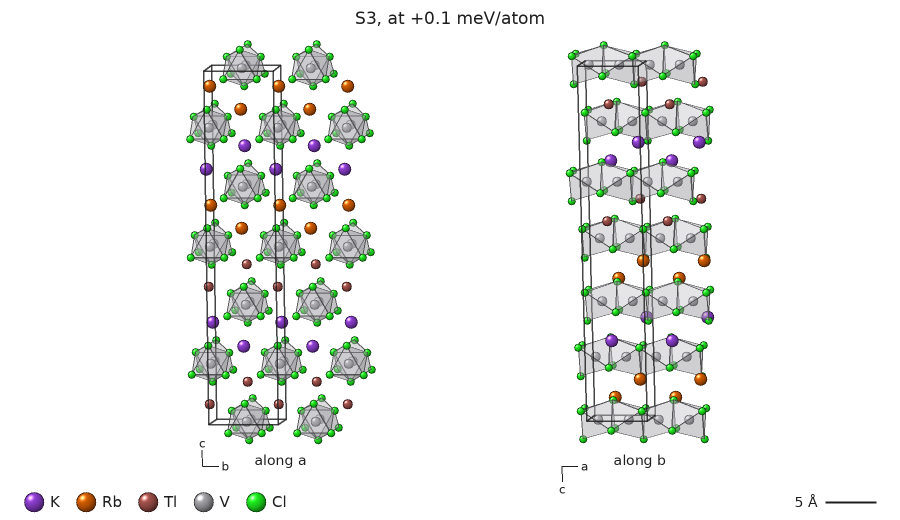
S3, at +0.1 meV/atom, seen along a (left) and along b (right), with its conventional cell outlined. Polyhedra are drawn round V, and the bonds of Rb, K and Tl are left out.

S4, with 60 atoms in the cell that was calculated:
P1; a 6.068, b 13.640, c 18.154, α 80.1, β 88.9, γ 88.7
K 0.256 0.475 0.612
K 0.753 0.190 0.723
K 0.248 0.809 0.277
K 0.748 0.526 0.388
Rb 0.760 0.026 0.388
Rb 0.774 0.692 0.720
Rb 0.229 0.308 0.279
Rb 0.762 0.359 0.054
Tl 0.740 0.859 0.052
Tl 0.245 0.642 0.944
Tl 0.246 0.973 0.612
Tl 0.262 0.139 0.946
V 0.421 0.586 0.167
V 0.560 0.082 0.166
V 0.423 0.252 0.502
V 0.944 0.917 0.833
V 0.923 0.252 0.502
V 0.079 0.748 0.498
V 0.583 0.415 0.832
V 0.059 0.082 0.166
V 0.084 0.415 0.832
V 0.444 0.918 0.832
V 0.920 0.587 0.167
V 0.579 0.748 0.498
Cl 0.678 0.279 0.393
Cl 0.167 0.227 0.611
Cl 0.304 0.055 0.275
Cl 0.697 0.781 0.887
Cl 0.202 0.807 0.778
Cl 0.801 0.192 0.221
Cl 0.663 0.363 0.557
Cl 0.181 0.141 0.448
Cl 0.166 0.723 0.112
Cl 0.168 0.389 0.449
Cl 0.189 0.892 0.942
Cl 0.675 0.450 0.222
Cl 0.840 0.438 0.723
Cl 0.329 0.391 0.941
Cl 0.822 0.859 0.553
Cl 0.674 0.611 0.057
Cl 0.178 0.476 0.112
Cl 0.324 0.722 0.607
Cl 0.827 0.526 0.887
Cl 0.344 0.304 0.778
Cl 0.815 0.945 0.219
Cl 0.676 0.115 0.556
Cl 0.325 0.885 0.444
Cl 0.329 0.551 0.777
Cl 0.319 0.971 0.111
Cl 0.660 0.697 0.221
Cl 0.189 0.054 0.779
Cl 0.339 0.637 0.443
Cl 0.835 0.772 0.389
Cl 0.684 0.028 0.887
Cl 0.164 0.563 0.276
Cl 0.815 0.107 0.056
Cl 0.698 0.944 0.723
Cl 0.838 0.278 0.885
Cl 0.834 0.611 0.551
Cl 0.306 0.219 0.112
Rb has 10 to 12 Cl at 3.30–3.98 Å (uncounted ones from 3.96); K has 9 Cl at 3.11–3.54 Å; Tl has 9 or 10 Cl at 3.21–3.87 Å (uncounted ones from 3.90); V has 6 Cl at 2.46–2.48 Å.
Volume 24.66 Å³/atom. Energy +0.1 meV/atom.
By those neighbours, the Rb polyhedra share corners, edges and faces with one another and form sheets; the K polyhedra share corners and edges with one another and form chains; the Tl polyhedra share corners, edges and faces with one another and form sheets; the V polyhedra share faces with one another and form chains. All the bonds between cations and anions together form a three-dimensional network.

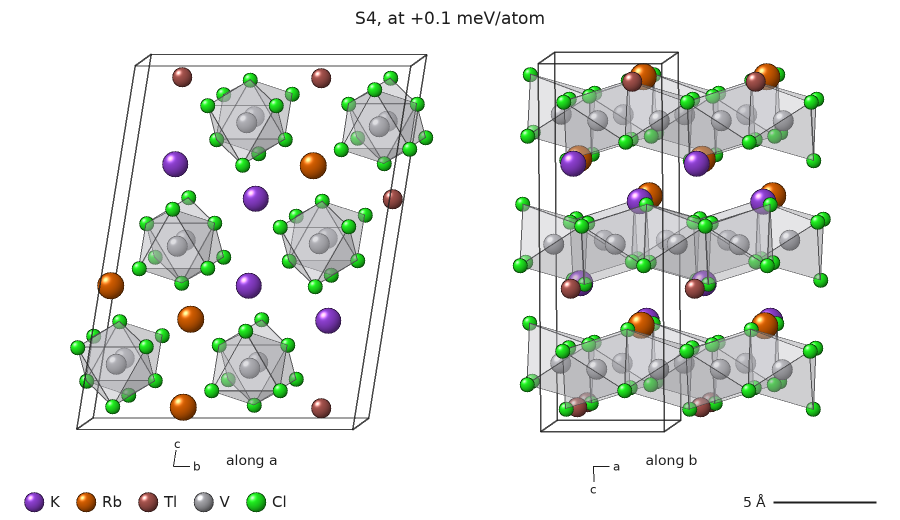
S4, at +0.1 meV/atom, seen along a (left) and along b (right), with its conventional cell outlined. Polyhedra are drawn round V, and the bonds of Rb, K and Tl are left out.

S5, with 60 atoms in the cell that was calculated:
P1; a 6.068, b 13.639, c 18.154, α 80.1, β 89.0, γ 88.7
K 0.506 0.556 0.779
K 0.001 0.272 0.889
K 0.502 0.891 0.443
K 0.000 0.608 0.555
Rb 0.014 0.109 0.555
Rb 0.491 0.724 0.112
Rb 0.023 0.774 0.887
Rb 0.482 0.391 0.446
Tl 0.994 0.944 0.219
Tl 0.498 0.056 0.778
Tl 0.008 0.441 0.221
Tl 0.513 0.223 0.113
V 0.674 0.667 0.334
V 0.812 0.165 0.333
V 0.675 0.335 0.669
V 0.192 0.001 0.999
V 0.175 0.335 0.669
V 0.334 0.830 0.665
V 0.830 0.496 0.999
V 0.312 0.165 0.332
V 0.330 0.496 0.999
V 0.692 0.001 0.999
V 0.173 0.668 0.334
V 0.834 0.830 0.665
Cl 0.929 0.361 0.559
Cl 0.419 0.309 0.778
Cl 0.558 0.137 0.442
Cl 0.946 0.864 0.053
Cl 0.450 0.890 0.944
Cl 0.055 0.275 0.387
Cl 0.914 0.445 0.724
Cl 0.433 0.223 0.614
Cl 0.419 0.805 0.281
Cl 0.419 0.472 0.616
Cl 0.437 0.976 0.109
Cl 0.928 0.531 0.388
Cl 0.086 0.520 0.890
Cl 0.577 0.471 0.109
Cl 0.077 0.941 0.720
Cl 0.928 0.692 0.225
Cl 0.430 0.557 0.279
Cl 0.580 0.804 0.774
Cl 0.072 0.606 0.055
Cl 0.591 0.386 0.944
Cl 0.068 0.027 0.385
Cl 0.928 0.198 0.723
Cl 0.580 0.967 0.611
Cl 0.575 0.633 0.944
Cl 0.572 0.054 0.277
Cl 0.913 0.778 0.389
Cl 0.436 0.137 0.946
Cl 0.594 0.720 0.610
Cl 0.089 0.855 0.556
Cl 0.932 0.111 0.054
Cl 0.418 0.643 0.443
Cl 0.067 0.191 0.223
Cl 0.945 0.027 0.890
Cl 0.084 0.360 0.053
Cl 0.089 0.693 0.718
Cl 0.559 0.302 0.279
Rb has 11 or 12 Cl at 3.31–3.99 Å (uncounted ones from 4.03); K has 9 Cl at 3.11–3.54 Å; Tl has 9 to 11 Cl at 3.20–3.97 Å (uncounted ones from 3.91); V has 6 Cl at 2.46–2.48 Å.
Volume 24.66 Å³/atom. Energy +0.1 meV/atom.
By those neighbours, the Rb polyhedra share corners, edges and faces with one another and form sheets; the K polyhedra share corners and edges with one another and form chains; the Tl polyhedra share corners, edges and faces with one another and form sheets; the V polyhedra share faces with one another and form chains. All the bonds between cations and anions together form a three-dimensional network.

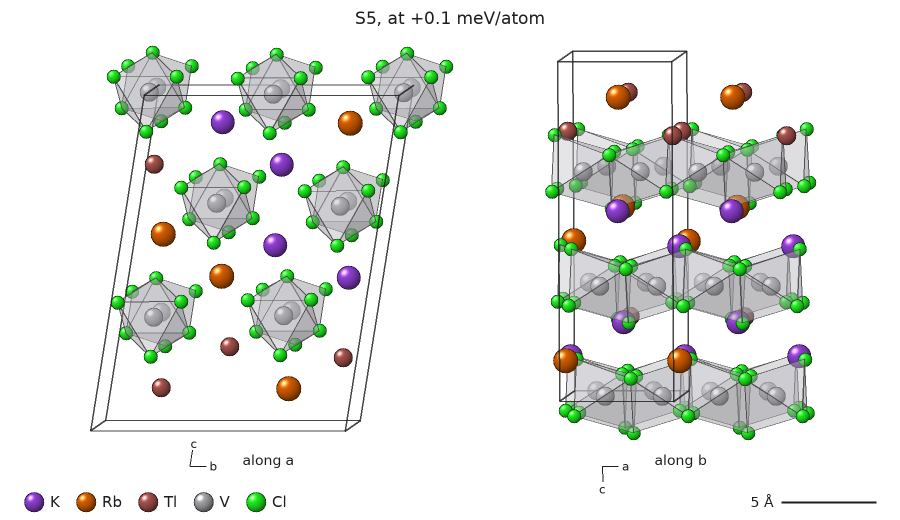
S5, at +0.1 meV/atom, seen along a (left) and along b (right), with its conventional cell outlined. Polyhedra are drawn round V, and the bonds of Rb, K and Tl are left out.

S6, with 60 atoms in the cell that was calculated:
P1; a 6.070, b 13.638, c 18.156, α 80.1, β 89.0, γ 88.7
K 0.510 0.558 0.780
K 0.004 0.274 0.889
K 0.501 0.890 0.444
K 0.001 0.608 0.555
Rb 0.013 0.108 0.555
Rb 0.492 0.055 0.779
Rb 0.482 0.390 0.446
Rb 0.015 0.440 0.221
Tl 0.990 0.940 0.219
Tl 0.497 0.723 0.111
Tl 0.017 0.774 0.889
Tl 0.511 0.220 0.114
V 0.675 0.668 0.334
V 0.812 0.163 0.333
V 0.676 0.335 0.669
V 0.189 0.998 0.000
V 0.176 0.335 0.669
V 0.331 0.828 0.666
V 0.835 0.498 0.999
V 0.312 0.163 0.333
V 0.335 0.498 0.999
V 0.688 0.999 0.000
V 0.175 0.668 0.334
V 0.831 0.829 0.666
Cl 0.931 0.362 0.560
Cl 0.421 0.310 0.778
Cl 0.558 0.137 0.442
Cl 0.941 0.861 0.053
Cl 0.445 0.888 0.945
Cl 0.054 0.274 0.388
Cl 0.916 0.445 0.724
Cl 0.434 0.224 0.614
Cl 0.421 0.804 0.280
Cl 0.421 0.472 0.616
Cl 0.434 0.973 0.109
Cl 0.930 0.532 0.389
Cl 0.091 0.523 0.890
Cl 0.581 0.473 0.108
Cl 0.073 0.939 0.721
Cl 0.928 0.692 0.224
Cl 0.433 0.557 0.279
Cl 0.578 0.803 0.775
Cl 0.079 0.608 0.054
Cl 0.596 0.388 0.944
Cl 0.068 0.026 0.386
Cl 0.931 0.198 0.723
Cl 0.576 0.965 0.611
Cl 0.582 0.635 0.946
Cl 0.572 0.053 0.278
Cl 0.914 0.779 0.388
Cl 0.433 0.136 0.948
Cl 0.591 0.718 0.611
Cl 0.087 0.853 0.557
Cl 0.929 0.109 0.055
Cl 0.419 0.645 0.443
Cl 0.067 0.188 0.224
Cl 0.943 0.025 0.891
Cl 0.090 0.360 0.052
Cl 0.086 0.692 0.719
Cl 0.558 0.300 0.279
Rb has 11 or 12 Cl at 3.30–3.99 Å (uncounted ones from 4.02); K has 9 Cl at 3.12–3.54 Å; Tl has 9 to 12 Cl at 3.19–3.96 Å (uncounted ones from 3.93); V has 6 Cl at 2.46–2.48 Å.
Volume 24.67 Å³/atom. Energy +0.1 meV/atom.
By those neighbours, the Rb polyhedra share corners, edges and faces with one another and form chains; the K polyhedra share corners and edges with one another and form chains; the Tl polyhedra share corners, edges and faces with one another and form sheets; the V polyhedra share faces with one another and form chains. All the bonds between cations and anions together form a three-dimensional network.

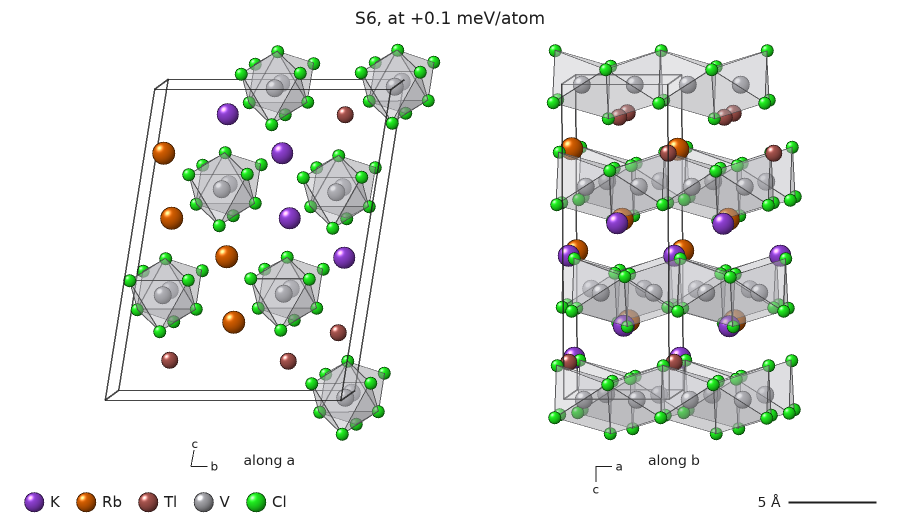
S6, at +0.1 meV/atom, seen along a (left) and along b (right), with its conventional cell outlined. Polyhedra are drawn round V, and the bonds of Rb, K and Tl are left out.

S7, with 60 atoms in the cell that was calculated:
P1; a 6.070, b 13.638, c 18.154, α 80.1, β 89.1, γ 88.6
K 0.505 0.556 0.779
K 0.005 0.274 0.890
K 0.504 0.890 0.444
K 0.998 0.607 0.553
Rb 0.014 0.108 0.555
Rb 0.024 0.774 0.888
Rb 0.493 0.056 0.779
Rb 0.016 0.441 0.222
Tl 0.995 0.941 0.219
Tl 0.498 0.723 0.112
Tl 0.491 0.390 0.446
Tl 0.514 0.221 0.114
V 0.676 0.667 0.334
V 0.819 0.164 0.334
V 0.673 0.335 0.668
V 0.194 0.000 0.001
V 0.173 0.335 0.668
V 0.329 0.829 0.665
V 0.832 0.497 0.999
V 0.319 0.164 0.334
V 0.332 0.497 0.999
V 0.694 0.000 0.001
V 0.175 0.668 0.334
V 0.830 0.829 0.665
Cl 0.926 0.362 0.559
Cl 0.418 0.310 0.777
Cl 0.565 0.138 0.443
Cl 0.947 0.863 0.054
Cl 0.452 0.889 0.946
Cl 0.062 0.275 0.389
Cl 0.913 0.445 0.723
Cl 0.432 0.225 0.612
Cl 0.421 0.804 0.281
Cl 0.418 0.472 0.615
Cl 0.440 0.974 0.110
Cl 0.929 0.531 0.388
Cl 0.087 0.521 0.890
Cl 0.578 0.472 0.109
Cl 0.071 0.940 0.720
Cl 0.928 0.693 0.225
Cl 0.433 0.557 0.279
Cl 0.575 0.802 0.774
Cl 0.076 0.608 0.055
Cl 0.593 0.387 0.944
Cl 0.075 0.027 0.386
Cl 0.928 0.198 0.722
Cl 0.575 0.966 0.611
Cl 0.577 0.634 0.945
Cl 0.578 0.054 0.279
Cl 0.915 0.778 0.389
Cl 0.437 0.137 0.948
Cl 0.590 0.719 0.609
Cl 0.085 0.854 0.556
Cl 0.935 0.110 0.056
Cl 0.420 0.642 0.443
Cl 0.073 0.189 0.224
Cl 0.948 0.027 0.892
Cl 0.087 0.360 0.052
Cl 0.085 0.692 0.718
Cl 0.565 0.302 0.281
Rb has 11 or 12 Cl at 3.29–3.98 Å (uncounted ones from 4.02); K has 9 Cl at 3.12–3.53 Å; Tl has 9 to 12 Cl at 3.20–3.96 Å (uncounted ones from 3.91); V has 6 Cl at 2.46–2.48 Å.
Volume 24.66 Å³/atom. Energy +0.1 meV/atom.
By those neighbours, the Rb polyhedra share corners, edges and faces with one another and form sheets; the K polyhedra share corners and edges with one another and form chains; the Tl polyhedra share corners, edges and faces with one another and form sheets; the V polyhedra share faces with one another and form chains. All the bonds between cations and anions together form a three-dimensional network.

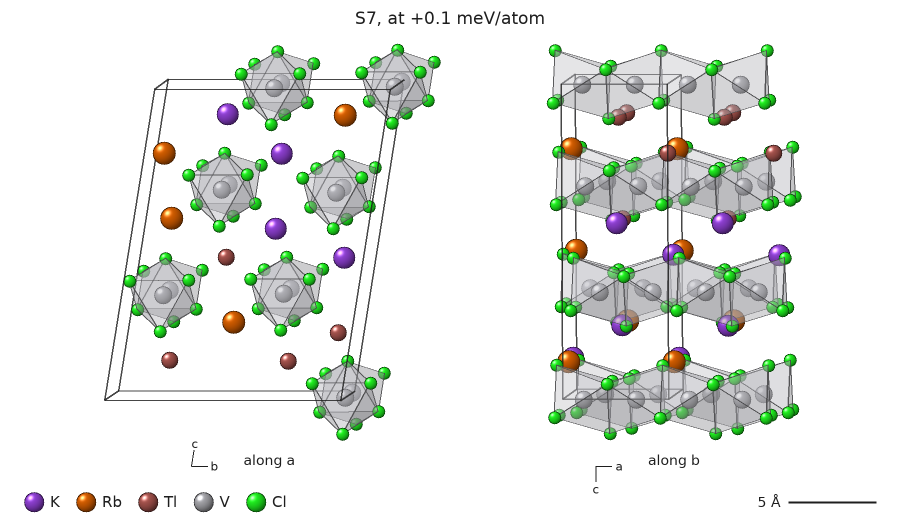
S7, at +0.1 meV/atom, seen along a (left) and along b (right), with its conventional cell outlined. Polyhedra are drawn round V, and the bonds of Rb, K and Tl are left out.

S8, with 60 atoms in the cell that was calculated:
P1; a 6.068, b 13.647, c 18.211, α 79.0, β 90.0, γ 88.5
K 0.011 0.394 0.451
K 0.013 0.053 0.782
K 0.501 0.449 0.224
K 0.503 0.108 0.556
Rb 0.491 0.952 0.225
Rb 0.020 0.722 0.115
Rb 0.021 0.550 0.781
Rb 0.492 0.780 0.891
Tl 0.516 0.280 0.892
Tl 0.994 0.222 0.115
Tl 0.520 0.609 0.558
Tl 0.994 0.893 0.448
V 0.686 0.832 0.668
V 0.841 0.327 0.669
V 0.671 0.175 0.337
V 0.194 0.003 0.002
V 0.171 0.175 0.337
V 0.330 0.670 0.338
V 0.815 0.499 0.004
V 0.342 0.327 0.669
V 0.315 0.498 0.004
V 0.694 0.003 0.002
V 0.186 0.832 0.668
V 0.830 0.670 0.338
Cl 0.921 0.150 0.446
Cl 0.419 0.202 0.228
Cl 0.591 0.353 0.560
Cl 0.936 0.140 0.947
Cl 0.437 0.114 0.056
Cl 0.100 0.217 0.616
Cl 0.927 0.063 0.284
Cl 0.413 0.286 0.390
Cl 0.601 0.190 0.724
Cl 0.428 0.037 0.393
Cl 0.441 0.032 0.893
Cl 0.927 0.970 0.614
Cl 0.068 0.470 0.114
Cl 0.564 0.526 0.895
Cl 0.088 0.558 0.285
Cl 0.094 0.299 0.778
Cl 0.585 0.438 0.723
Cl 0.578 0.696 0.229
Cl 0.072 0.387 0.951
Cl 0.558 0.608 0.059
Cl 0.084 0.465 0.614
Cl 0.911 0.312 0.282
Cl 0.589 0.532 0.393
Cl 0.573 0.362 0.060
Cl 0.428 0.944 0.721
Cl 0.941 0.722 0.614
Cl 0.451 0.866 0.057
Cl 0.575 0.780 0.392
Cl 0.082 0.644 0.447
Cl 0.951 0.893 0.947
Cl 0.434 0.858 0.559
Cl 0.938 0.806 0.778
Cl 0.945 0.976 0.111
Cl 0.058 0.636 0.949
Cl 0.073 0.807 0.283
Cl 0.443 0.695 0.723
Rb has 11 or 12 Cl at 3.31–3.97 Å (uncounted ones from 4.02); K has 9 Cl at 3.13–3.52 Å; Tl has 9 Cl at 3.19–3.54 Å; V has 6 Cl at 2.46–2.48 Å.
Volume 24.67 Å³/atom. Energy +0.1 meV/atom.
By those neighbours, the Rb polyhedra share corners, edges and faces with one another and form chains; the K polyhedra share corners and edges with one another and form chains; the Tl polyhedra share corners and edges with one another and form sheets; the V polyhedra share faces with one another and form chains. All the bonds between cations and anions together form a three-dimensional network.

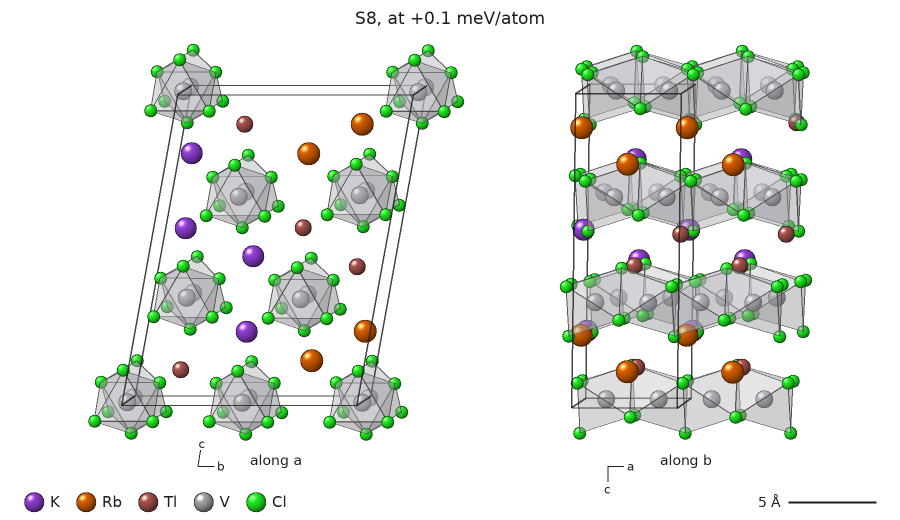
S8, at +0.1 meV/atom, seen along a (left) and along b (right), with its conventional cell outlined. Polyhedra are drawn round V, and the bonds of Rb, K and Tl are left out.

S9, with 60 atoms in the cell that was calculated:
P1; a 6.070, b 13.642, c 18.151, α 80.1, β 89.1, γ 88.7
K 0.505 0.558 0.778
K 0.003 0.275 0.888
K 0.509 0.223 0.113
K 0.000 0.610 0.553
Rb 0.012 0.108 0.553
Rb 0.019 0.775 0.887
Rb 0.486 0.058 0.779
Rb 0.487 0.391 0.444
Tl 0.992 0.940 0.220
Tl 0.498 0.723 0.112
Tl 0.507 0.891 0.443
Tl 0.015 0.442 0.220
V 0.685 0.666 0.332
V 0.816 0.165 0.331
V 0.675 0.336 0.668
V 0.180 0.001 0.001
V 0.174 0.336 0.668
V 0.324 0.830 0.664
V 0.838 0.497 0.999
V 0.316 0.165 0.331
V 0.338 0.497 0.999
V 0.680 0.001 0.000
V 0.185 0.667 0.332
V 0.823 0.830 0.665
Cl 0.928 0.363 0.558
Cl 0.420 0.311 0.777
Cl 0.563 0.139 0.440
Cl 0.934 0.864 0.054
Cl 0.438 0.890 0.946
Cl 0.058 0.276 0.386
Cl 0.914 0.446 0.723
Cl 0.432 0.225 0.612
Cl 0.430 0.803 0.278
Cl 0.418 0.473 0.614
Cl 0.426 0.975 0.110
Cl 0.939 0.530 0.387
Cl 0.093 0.521 0.890
Cl 0.586 0.472 0.108
Cl 0.066 0.941 0.720
Cl 0.937 0.691 0.223
Cl 0.441 0.556 0.277
Cl 0.569 0.803 0.774
Cl 0.082 0.608 0.055
Cl 0.598 0.387 0.945
Cl 0.071 0.028 0.384
Cl 0.929 0.199 0.722
Cl 0.569 0.967 0.611
Cl 0.583 0.634 0.945
Cl 0.575 0.055 0.276
Cl 0.926 0.777 0.387
Cl 0.424 0.138 0.948
Cl 0.585 0.720 0.609
Cl 0.078 0.855 0.555
Cl 0.920 0.112 0.056
Cl 0.429 0.643 0.441
Cl 0.071 0.191 0.222
Cl 0.935 0.028 0.891
Cl 0.094 0.361 0.053
Cl 0.080 0.693 0.717
Cl 0.562 0.302 0.277
Rb has 11 or 12 Cl at 3.31–3.98 Å (uncounted ones from 4.03); K has 9 Cl at 3.11–3.54 Å; Tl has 9 or 10 Cl at 3.19–3.93 Å (uncounted ones from 3.96); V has 6 Cl at 2.46–2.48 Å.
Volume 24.67 Å³/atom. Energy +0.1 meV/atom.
By those neighbours, the Rb polyhedra share corners, edges and faces with one another and form chains; the K polyhedra share corners and edges with one another and form chains; the Tl polyhedra share corners, edges and faces with one another and form sheets; the V polyhedra share faces with one another and form chains. All the bonds between cations and anions together form a three-dimensional network.

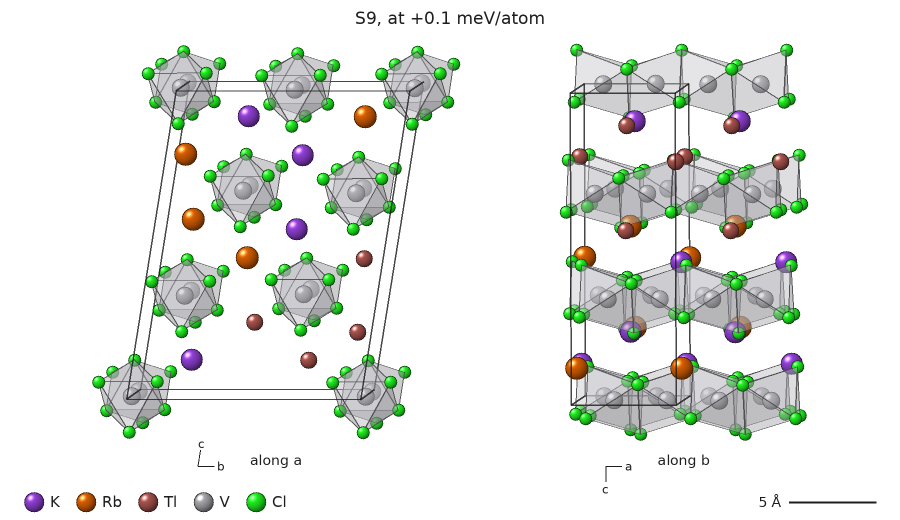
S9, at +0.1 meV/atom, seen along a (left) and along b (right), with its conventional cell outlined. Polyhedra are drawn round V, and the bonds of Rb, K and Tl are left out.

S10, with 60 atoms in the cell that was calculated:
P1; a 6.068, b 13.642, c 18.222, α 78.9, β 89.4, γ 88.6
K 0.503 0.051 0.779
K 0.004 0.281 0.888
K 0.504 0.393 0.444
K 0.006 0.108 0.555
Rb 0.018 0.607 0.554
Rb 0.977 0.952 0.221
Rb 0.983 0.779 0.888
Rb 0.483 0.892 0.445
Tl 0.502 0.722 0.111
Tl 0.514 0.550 0.778
Tl 0.004 0.451 0.218
Tl 0.487 0.224 0.115
V 0.678 0.173 0.335
V 0.811 0.668 0.332
V 0.684 0.831 0.667
V 0.170 0.003 0.999
V 0.184 0.831 0.667
V 0.342 0.326 0.667
V 0.811 0.499 0.000
V 0.310 0.669 0.332
V 0.312 0.499 0.000
V 0.669 0.004 0.999
V 0.177 0.174 0.334
V 0.842 0.326 0.667
Cl 0.936 0.860 0.558
Cl 0.433 0.802 0.776
Cl 0.559 0.639 0.441
Cl 0.924 0.866 0.054
Cl 0.428 0.893 0.944
Cl 0.053 0.778 0.387
Cl 0.925 0.942 0.720
Cl 0.441 0.721 0.613
Cl 0.555 0.806 0.277
Cl 0.426 0.969 0.614
Cl 0.418 0.974 0.108
Cl 0.934 0.035 0.389
Cl 0.064 0.525 0.891
Cl 0.560 0.471 0.109
Cl 0.085 0.436 0.722
Cl 0.063 0.698 0.223
Cl 0.569 0.559 0.278
Cl 0.592 0.298 0.776
Cl 0.055 0.609 0.054
Cl 0.571 0.388 0.946
Cl 0.068 0.530 0.385
Cl 0.938 0.693 0.721
Cl 0.586 0.464 0.613
Cl 0.556 0.636 0.945
Cl 0.435 0.063 0.280
Cl 0.918 0.282 0.390
Cl 0.411 0.141 0.944
Cl 0.601 0.217 0.612
Cl 0.095 0.353 0.558
Cl 0.912 0.114 0.053
Cl 0.424 0.147 0.443
Cl 0.928 0.202 0.225
Cl 0.920 0.033 0.890
Cl 0.068 0.362 0.054
Cl 0.099 0.189 0.721
Cl 0.421 0.311 0.280
Rb has 11 or 12 Cl at 3.31–3.98 Å (uncounted ones from 4.00); K has 9 Cl at 3.11–3.56 Å; Tl has 9 to 11 Cl at 3.20–3.96 Å (uncounted ones from 3.89); V has 6 Cl at 2.46–2.48 Å.
Volume 24.66 Å³/atom. Energy +0.1 meV/atom.
By those neighbours, the Rb polyhedra share corners, edges and faces with one another and form sheets; the K polyhedra share corners and edges with one another and form chains; the Tl polyhedra share corners, edges and faces with one another and form sheets; the V polyhedra share faces with one another and form chains. All the bonds between cations and anions together form a three-dimensional network.

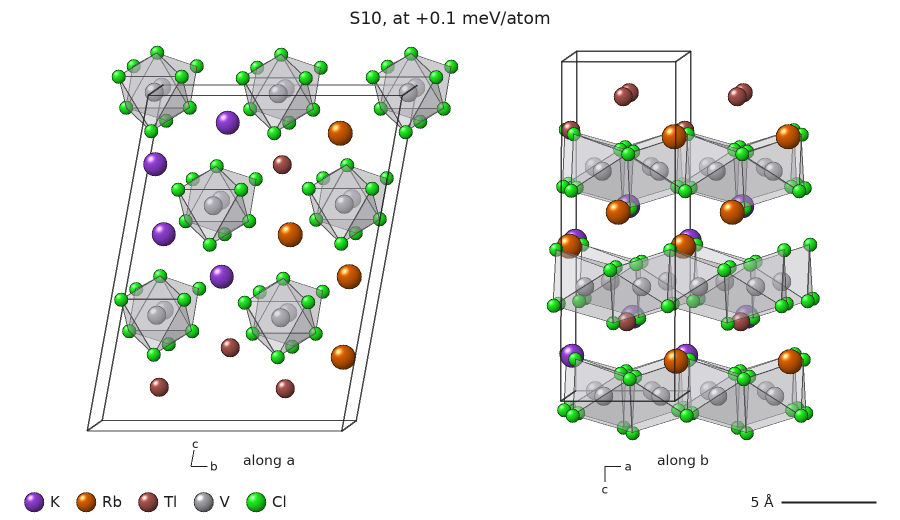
S10, at +0.1 meV/atom, seen along a (left) and along b (right), with its conventional cell outlined. Polyhedra are drawn round V, and the bonds of Rb, K and Tl are left out.

S11, with 60 atoms in the cell that was calculated:
P1; a 6.069, b 13.638, c 18.222, α 79.0, β 89.6, γ 88.6
K 0.501 0.052 0.780
K 0.998 0.279 0.890
K 0.503 0.393 0.446
K 0.000 0.108 0.554
Rb 0.018 0.609 0.555
Rb 0.978 0.953 0.223
Rb 0.980 0.781 0.889
Rb 0.516 0.551 0.780
Tl 0.501 0.723 0.112
Tl 0.489 0.893 0.446
Tl 0.003 0.452 0.219
Tl 0.485 0.224 0.116
V 0.673 0.174 0.336
V 0.816 0.670 0.334
V 0.683 0.833 0.666
V 0.167 0.004 0.000
V 0.183 0.833 0.667
V 0.337 0.326 0.668
V 0.807 0.499 0.002
V 0.316 0.671 0.334
V 0.308 0.499 0.001
V 0.667 0.004 0.000
V 0.173 0.174 0.336
V 0.837 0.326 0.668
Cl 0.933 0.861 0.557
Cl 0.433 0.807 0.776
Cl 0.566 0.642 0.443
Cl 0.922 0.866 0.055
Cl 0.425 0.893 0.946
Cl 0.060 0.780 0.388
Cl 0.924 0.945 0.719
Cl 0.440 0.723 0.612
Cl 0.560 0.808 0.279
Cl 0.425 0.971 0.612
Cl 0.417 0.975 0.109
Cl 0.929 0.036 0.390
Cl 0.058 0.525 0.892
Cl 0.557 0.472 0.111
Cl 0.079 0.437 0.722
Cl 0.067 0.699 0.224
Cl 0.574 0.560 0.280
Cl 0.588 0.298 0.777
Cl 0.052 0.611 0.055
Cl 0.567 0.388 0.949
Cl 0.074 0.532 0.387
Cl 0.939 0.696 0.722
Cl 0.580 0.464 0.612
Cl 0.552 0.637 0.947
Cl 0.430 0.063 0.282
Cl 0.914 0.283 0.390
Cl 0.408 0.141 0.945
Cl 0.595 0.217 0.614
Cl 0.089 0.353 0.559
Cl 0.910 0.115 0.053
Cl 0.421 0.147 0.444
Cl 0.923 0.203 0.226
Cl 0.916 0.033 0.891
Cl 0.065 0.362 0.056
Cl 0.095 0.189 0.723
Cl 0.416 0.311 0.281
Rb has 10 to 12 Cl at 3.29–3.99 Å (uncounted ones from 3.97); K has 9 Cl at 3.12–3.54 Å; Tl has 9 to 12 Cl at 3.20–3.97 Å (uncounted ones from 3.88); V has 6 Cl at 2.46–2.48 Å.
Volume 24.66 Å³/atom. Energy +0.1 meV/atom.
By those neighbours, the Rb polyhedra share corners, edges and faces with one another and form sheets; the K polyhedra share corners and edges with one another and form chains; the Tl polyhedra share corners, edges and faces with one another and form sheets; the V polyhedra share faces with one another and form chains. All the bonds between cations and anions together form a three-dimensional network.

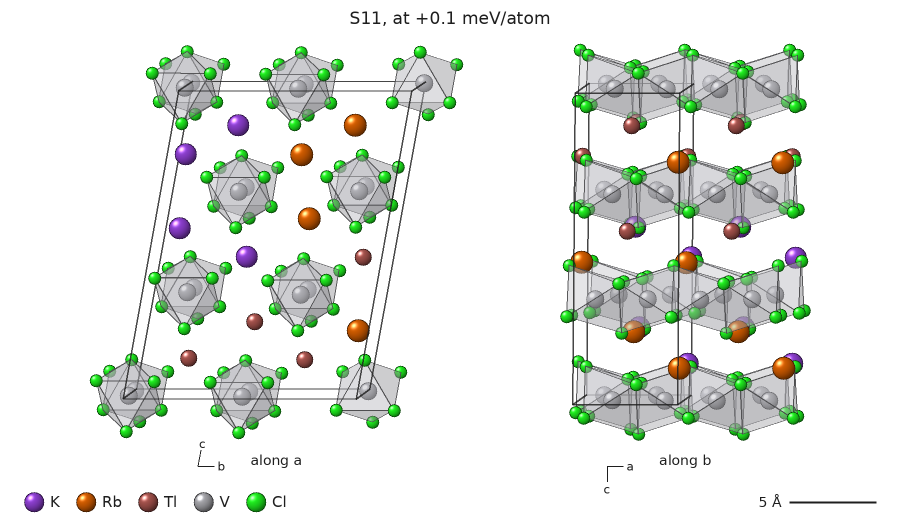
S11, at +0.1 meV/atom, seen along a (left) and along b (right), with its conventional cell outlined. Polyhedra are drawn round V, and the bonds of Rb, K and Tl are left out.

S12, with 60 atoms in the cell that was calculated:
P1; a 6.069, b 13.638, c 18.225, α 78.9, β 89.4, γ 88.6
K 0.500 0.048 0.779
K 0.000 0.278 0.887
K 0.504 0.392 0.443
K 0.006 0.107 0.553
Rb 0.020 0.607 0.553
Rb 0.977 0.951 0.220
Rb 0.519 0.549 0.777
Rb 0.485 0.892 0.444
Tl 0.501 0.721 0.109
Tl 0.989 0.778 0.888
Tl 0.004 0.451 0.217
Tl 0.486 0.223 0.113
V 0.675 0.173 0.333
V 0.813 0.668 0.331
V 0.686 0.831 0.666
V 0.167 0.001 0.997
V 0.186 0.831 0.666
V 0.340 0.324 0.665
V 0.813 0.499 0.999
V 0.313 0.668 0.331
V 0.313 0.499 0.998
V 0.666 0.002 0.997
V 0.175 0.173 0.333
V 0.840 0.325 0.665
Cl 0.938 0.860 0.557
Cl 0.434 0.803 0.775
Cl 0.561 0.639 0.440
Cl 0.920 0.864 0.052
Cl 0.423 0.891 0.944
Cl 0.056 0.778 0.386
Cl 0.927 0.941 0.720
Cl 0.443 0.721 0.612
Cl 0.558 0.805 0.276
Cl 0.429 0.969 0.613
Cl 0.415 0.973 0.107
Cl 0.931 0.035 0.388
Cl 0.064 0.525 0.889
Cl 0.561 0.471 0.108
Cl 0.082 0.434 0.720
Cl 0.065 0.697 0.222
Cl 0.571 0.558 0.277
Cl 0.590 0.295 0.774
Cl 0.057 0.610 0.051
Cl 0.572 0.387 0.946
Cl 0.071 0.530 0.384
Cl 0.941 0.693 0.720
Cl 0.584 0.463 0.610
Cl 0.559 0.636 0.944
Cl 0.432 0.062 0.278
Cl 0.916 0.282 0.387
Cl 0.409 0.139 0.942
Cl 0.599 0.215 0.611
Cl 0.094 0.352 0.556
Cl 0.909 0.113 0.051
Cl 0.422 0.147 0.442
Cl 0.926 0.202 0.223
Cl 0.917 0.030 0.889
Cl 0.069 0.362 0.053
Cl 0.098 0.187 0.720
Cl 0.419 0.310 0.278
Rb has 10 to 12 Cl at 3.30–3.99 Å (uncounted ones from 3.98); K has 9 Cl at 3.12–3.55 Å; Tl has 9 to 12 Cl at 3.20–3.97 Å (uncounted ones from 3.89); V has 6 Cl at 2.46–2.48 Å.
Volume 24.67 Å³/atom. Energy +0.1 meV/atom.
By those neighbours, the Rb polyhedra share corners, edges and faces with one another and form chains; the K polyhedra share corners and edges with one another and form chains; the Tl polyhedra share corners, edges and faces with one another and form sheets; the V polyhedra share faces with one another and form chains. All the bonds between cations and anions together form a three-dimensional network.

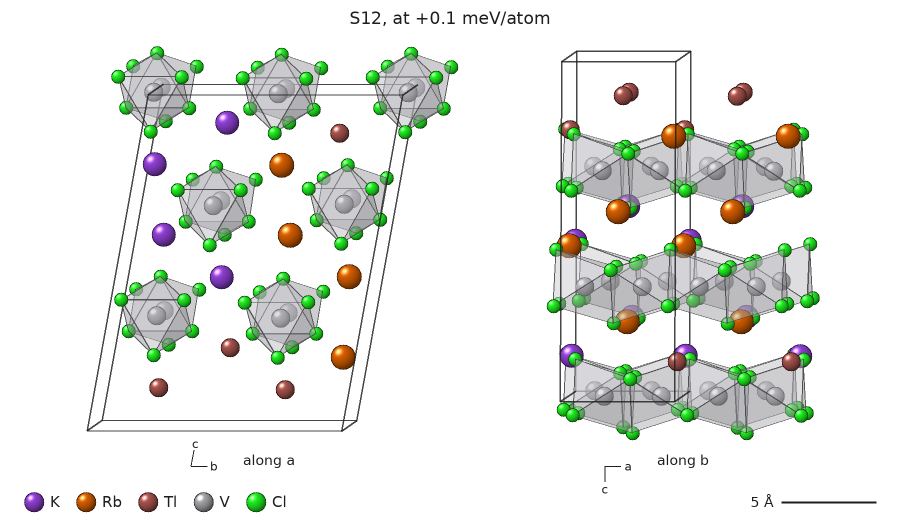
S12, at +0.1 meV/atom, seen along a (left) and along b (right), with its conventional cell outlined. Polyhedra are drawn round V, and the bonds of Rb, K and Tl are left out.

S13, with 60 atoms in the cell that was calculated:
P1; a 6.069, b 13.644, c 18.151, α 80.1, β 89.0, γ 88.7
K 0.513 0.559 0.780
K 0.005 0.274 0.889
K 0.506 0.220 0.114
K 0.004 0.610 0.555
Rb 0.014 0.108 0.555
Rb 0.490 0.056 0.780
Rb 0.487 0.390 0.446
Rb 0.021 0.441 0.222
Tl 0.991 0.938 0.222
Tl 0.501 0.723 0.112
Tl 0.017 0.774 0.889
Tl 0.508 0.891 0.444
V 0.689 0.667 0.334
V 0.813 0.164 0.332
V 0.679 0.335 0.669
V 0.178 0.999 0.002
V 0.179 0.335 0.669
V 0.329 0.829 0.667
V 0.842 0.498 0.999
V 0.312 0.164 0.332
V 0.342 0.497 0.999
V 0.678 0.999 0.001
V 0.189 0.667 0.334
V 0.828 0.830 0.667
Cl 0.933 0.362 0.560
Cl 0.424 0.310 0.778
Cl 0.559 0.138 0.442
Cl 0.931 0.861 0.054
Cl 0.435 0.889 0.946
Cl 0.055 0.274 0.388
Cl 0.918 0.445 0.725
Cl 0.437 0.225 0.614
Cl 0.434 0.804 0.280
Cl 0.423 0.472 0.616
Cl 0.424 0.973 0.110
Cl 0.943 0.531 0.389
Cl 0.097 0.523 0.890
Cl 0.587 0.471 0.108
Cl 0.071 0.940 0.722
Cl 0.942 0.692 0.225
Cl 0.447 0.557 0.279
Cl 0.575 0.803 0.776
Cl 0.085 0.608 0.055
Cl 0.602 0.388 0.944
Cl 0.067 0.027 0.386
Cl 0.933 0.198 0.723
Cl 0.574 0.966 0.613
Cl 0.588 0.635 0.946
Cl 0.572 0.054 0.277
Cl 0.930 0.777 0.389
Cl 0.422 0.137 0.950
Cl 0.589 0.719 0.612
Cl 0.083 0.854 0.558
Cl 0.917 0.109 0.057
Cl 0.433 0.643 0.443
Cl 0.069 0.189 0.223
Cl 0.933 0.026 0.892
Cl 0.097 0.360 0.052
Cl 0.084 0.693 0.720
Cl 0.558 0.301 0.278
Rb has 11 or 12 Cl at 3.31–3.99 Å (uncounted ones from 4.02); K has 9 Cl at 3.11–3.55 Å; Tl has 9 or 10 Cl at 3.19–3.93 Å (uncounted ones from 3.93); V has 6 Cl at 2.46–2.48 Å.
Volume 24.67 Å³/atom. Energy +0.1 meV/atom.
By those neighbours, the Rb polyhedra share corners, edges and faces with one another and form chains; the K polyhedra share corners and edges with one another and form chains; the Tl polyhedra share corners, edges and faces with one another and form chains; the V polyhedra share faces with one another and form chains. All the bonds between cations and anions together form a three-dimensional network.

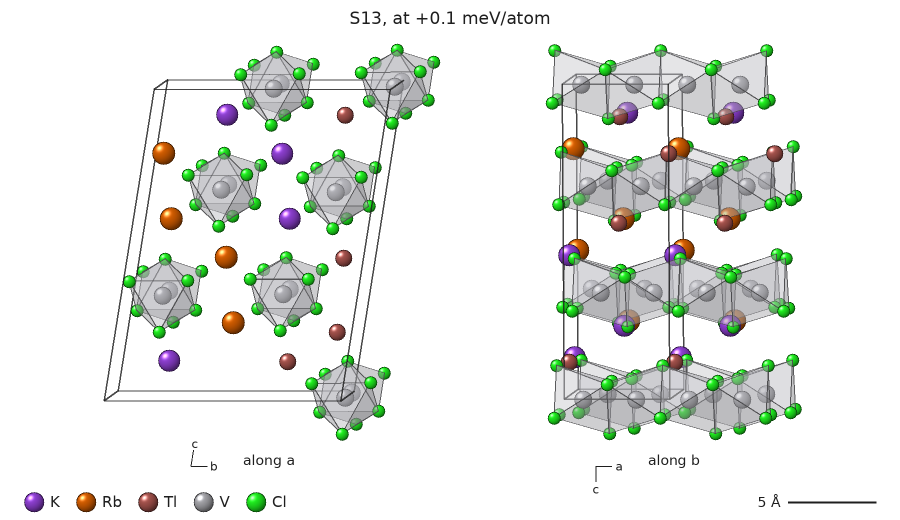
S13, at +0.1 meV/atom, seen along a (left) and along b (right), with its conventional cell outlined. Polyhedra are drawn round V, and the bonds of Rb, K and Tl are left out.

S14, with 60 atoms in the cell that was calculated:
P1; a 6.069, b 13.642, c 18.152, α 80.1, β 89.1, γ 88.6
K 0.510 0.559 0.778
K 0.004 0.275 0.887
K 0.509 0.223 0.112
K 0.001 0.610 0.553
Rb 0.012 0.109 0.553
Rb 0.495 0.723 0.111
Rb 0.488 0.057 0.778
Rb 0.487 0.391 0.444
Tl 0.996 0.941 0.220
Tl 0.015 0.775 0.887
Tl 0.508 0.891 0.443
Tl 0.015 0.442 0.220
V 0.687 0.667 0.333
V 0.816 0.165 0.330
V 0.676 0.336 0.667
V 0.180 0.001 0.000
V 0.176 0.336 0.667
V 0.326 0.830 0.665
V 0.838 0.497 0.998
V 0.316 0.165 0.331
V 0.338 0.497 0.998
V 0.681 0.001 0.999
V 0.188 0.667 0.333
V 0.826 0.830 0.666
Cl 0.930 0.362 0.558
Cl 0.421 0.311 0.776
Cl 0.562 0.140 0.440
Cl 0.935 0.863 0.052
Cl 0.437 0.890 0.944
Cl 0.058 0.276 0.385
Cl 0.916 0.446 0.722
Cl 0.434 0.225 0.612
Cl 0.432 0.804 0.280
Cl 0.420 0.473 0.614
Cl 0.426 0.976 0.109
Cl 0.942 0.530 0.387
Cl 0.093 0.522 0.889
Cl 0.585 0.470 0.107
Cl 0.068 0.941 0.720
Cl 0.941 0.691 0.224
Cl 0.444 0.556 0.277
Cl 0.573 0.804 0.775
Cl 0.079 0.607 0.053
Cl 0.598 0.386 0.943
Cl 0.071 0.028 0.384
Cl 0.931 0.199 0.721
Cl 0.571 0.967 0.611
Cl 0.584 0.634 0.944
Cl 0.575 0.055 0.276
Cl 0.928 0.777 0.388
Cl 0.424 0.138 0.947
Cl 0.587 0.719 0.611
Cl 0.080 0.854 0.556
Cl 0.920 0.111 0.054
Cl 0.432 0.643 0.442
Cl 0.071 0.190 0.221
Cl 0.935 0.027 0.890
Cl 0.094 0.360 0.051
Cl 0.082 0.694 0.719
Cl 0.562 0.302 0.276
Rb has 11 or 12 Cl at 3.29–3.97 Å (uncounted ones from 4.02); K has 9 Cl at 3.11–3.52 Å; Tl has 9 to 12 Cl at 3.19–3.98 Å (uncounted ones from 3.98); V has 6 Cl at 2.46–2.48 Å.
Volume 24.66 Å³/atom. Energy +0.1 meV/atom.
By those neighbours, the Rb polyhedra share corners, edges and faces with one another and form sheets; the K polyhedra share corners and edges with one another and form chains; the Tl polyhedra share corners, edges and faces with one another and form sheets; the V polyhedra share faces with one another and form chains. All the bonds between cations and anions together form a three-dimensional network.

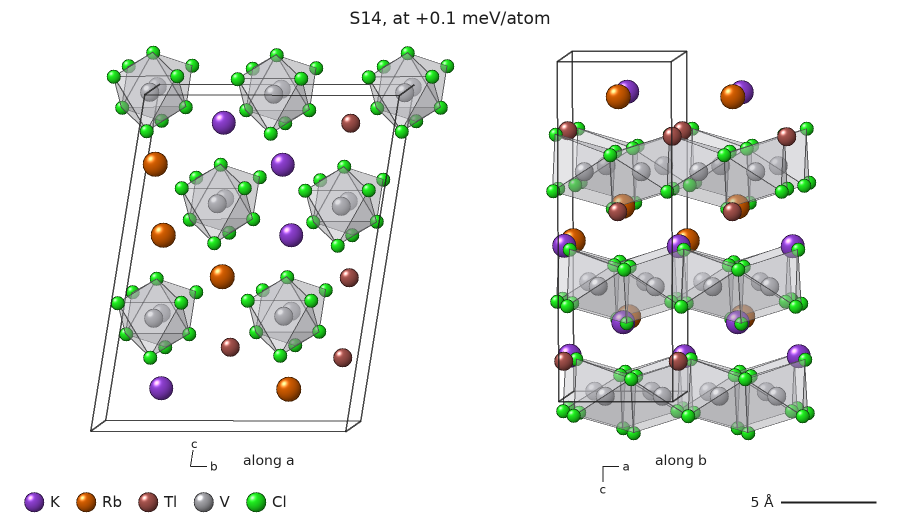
S14, at +0.1 meV/atom, seen along a (left) and along b (right), with its conventional cell outlined. Polyhedra are drawn round V, and the bonds of Rb, K and Tl are left out.

S15, with 60 atoms in the cell that was calculated:
P1; a 6.069, b 13.646, c 18.211, α 101.0, β 90.0, γ 91.3
K 0.495 0.051 0.222
K 0.997 0.280 0.111
K 0.493 0.394 0.554
K 0.997 0.108 0.447
Rb 0.020 0.952 0.778
Rb 0.493 0.721 0.888
Rb 0.017 0.780 0.113
Rb 0.483 0.550 0.222
Tl 0.986 0.609 0.446
Tl 0.512 0.892 0.555
Tl 0.001 0.449 0.779
Tl 0.513 0.223 0.886
V 0.327 0.173 0.665
V 0.184 0.669 0.665
V 0.318 0.832 0.335
V 0.825 0.004 0.002
V 0.818 0.832 0.335
V 0.657 0.326 0.334
V 0.192 0.498 0.000
V 0.685 0.670 0.666
V 0.692 0.498 0.000
V 0.326 0.005 0.002
V 0.827 0.174 0.666
V 0.157 0.326 0.334
Cl 0.071 0.858 0.444
Cl 0.566 0.806 0.226
Cl 0.432 0.643 0.556
Cl 0.069 0.867 0.946
Cl 0.570 0.894 0.056
Cl 0.939 0.780 0.611
Cl 0.075 0.943 0.282
Cl 0.564 0.721 0.389
Cl 0.441 0.807 0.720
Cl 0.577 0.969 0.389
Cl 0.574 0.977 0.892
Cl 0.070 0.036 0.610
Cl 0.943 0.524 0.109
Cl 0.440 0.471 0.891
Cl 0.913 0.437 0.280
Cl 0.937 0.697 0.775
Cl 0.429 0.558 0.718
Cl 0.404 0.298 0.225
Cl 0.947 0.609 0.946
Cl 0.434 0.387 0.053
Cl 0.926 0.532 0.611
Cl 0.062 0.694 0.280
Cl 0.414 0.464 0.389
Cl 0.448 0.636 0.055
Cl 0.572 0.062 0.719
Cl 0.085 0.284 0.612
Cl 0.585 0.141 0.057
Cl 0.400 0.216 0.388
Cl 0.907 0.352 0.443
Cl 0.082 0.115 0.948
Cl 0.577 0.148 0.557
Cl 0.079 0.201 0.775
Cl 0.079 0.033 0.111
Cl 0.934 0.362 0.945
Cl 0.899 0.189 0.279
Cl 0.584 0.310 0.721
Rb has 10 to 12 Cl at 3.31–3.98 Å (uncounted ones from 3.98); K has 9 Cl at 3.11–3.55 Å; Tl has 9 to 11 Cl at 3.18–3.94 Å (uncounted ones from 3.95); V has 6 Cl at 2.46–2.48 Å.
Volume 24.67 Å³/atom. Energy +0.1 meV/atom.
By those neighbours, the Rb polyhedra share corners, edges and faces with one another and form chains; the K polyhedra share corners and edges with one another and form chains; the Tl polyhedra share corners, edges and faces with one another and form sheets; the V polyhedra share faces with one another and form chains. All the bonds between cations and anions together form a three-dimensional network.

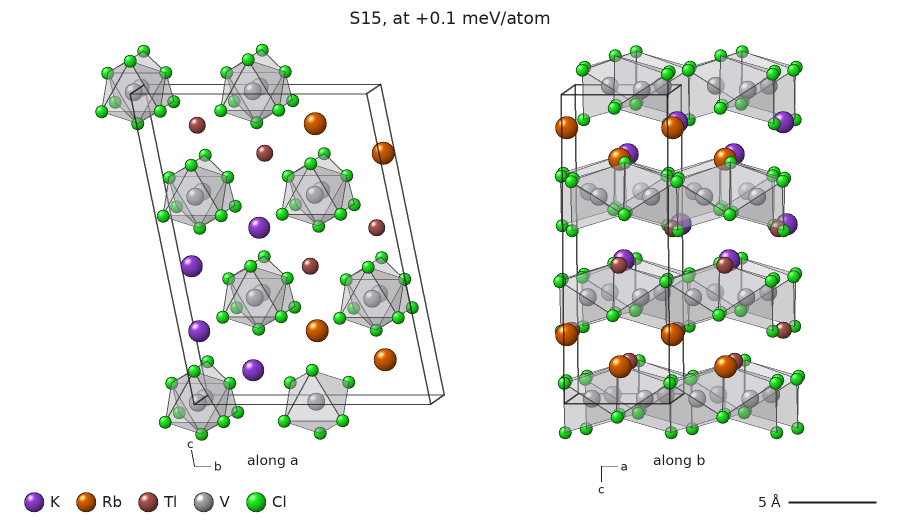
S15, at +0.1 meV/atom, seen along a (left) and along b (right), with its conventional cell outlined. Polyhedra are drawn round V, and the bonds of Rb, K and Tl are left out.

S1226, with 30 atoms in the cell that was calculated:
P1; a 6.888, b 8.891, c 13.360, α 71.5, β 86.8, γ 72.4
K 0.387 0.236 0.557
K 0.667 0.678 0.496
Rb 0.329 0.346 0.161
Rb 0.051 0.907 0.223
Tl 0.005 0.009 0.830
Tl 0.724 0.571 0.889
V 0.530 0.957 0.024
V 0.368 0.291 0.857
V 0.198 0.625 0.692
V 0.025 0.958 0.527
V 0.854 0.291 0.362
V 0.690 0.624 0.194
Cl 0.184 0.153 0.004
Cl 0.546 0.433 0.709
Cl 0.658 0.201 0.984
Cl 0.079 0.376 0.730
Cl 0.508 0.016 0.831
Cl 0.225 0.564 0.885
Cl 0.848 0.814 0.676
Cl 0.203 0.100 0.379
Cl 0.317 0.873 0.652
Cl 0.731 0.044 0.403
Cl 0.170 0.685 0.499
Cl 0.880 0.231 0.555
Cl 0.508 0.487 0.343
Cl 0.875 0.758 0.045
Cl 0.975 0.537 0.323
Cl 0.404 0.714 0.064
Cl 0.830 0.348 0.168
Cl 0.551 0.901 0.218
Rb has 11 Cl at 3.30–3.97 Å (uncounted ones from 4.01); K has 10 Cl at 3.22–3.65 Å; Tl has 10 Cl at 3.24–3.63 Å; V has 6 Cl at 2.46–2.48 Å.
Volume 24.63 Å³/atom. Energy +1.8 meV/atom.
By those neighbours, the Rb polyhedra share corners and faces with one another and form sheets; the K polyhedra share corners, edges and faces with one another and form sheets; the Tl polyhedra share corners, edges and faces with one another and form sheets; the V polyhedra share faces with one another and form chains. All the bonds between cations and anions together form a three-dimensional network.

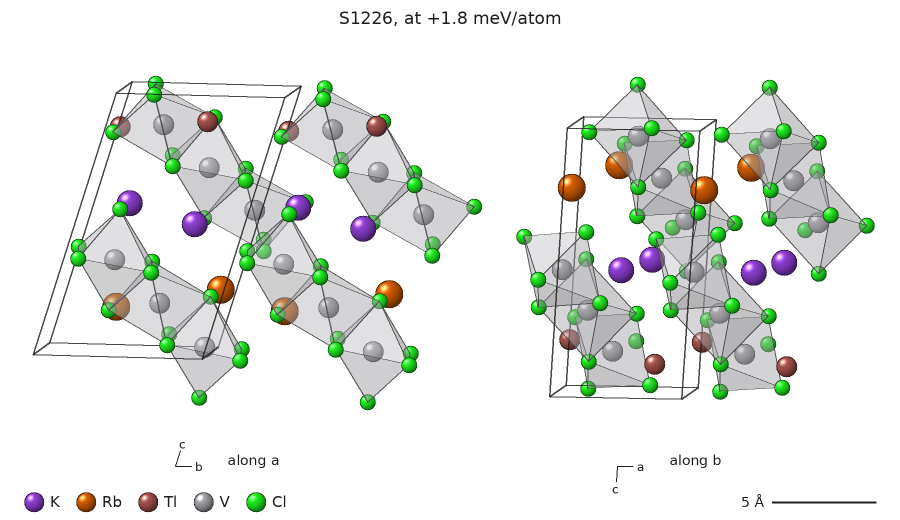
S1226, at +1.8 meV/atom, seen along a (left) and along b (right), with its conventional cell outlined. Polyhedra are drawn round V, and the bonds of Rb, K and Tl are left out.

S1288, with 60 atoms in the cell that was calculated:
P1; a 9.486, b 11.296, c 14.989, α 75.5, β 84.5, γ 66.6
K 0.065 0.455 0.325
K 0.561 0.005 0.174
K 0.434 0.663 0.829
K 0.564 0.670 0.174
Rb 0.567 0.338 0.173
Rb 0.930 0.551 0.673
Rb 0.068 0.115 0.326
Rb 0.931 0.215 0.672
Tl 0.942 0.877 0.676
Tl 0.434 0.999 0.826
Tl 0.062 0.788 0.323
Tl 0.435 0.327 0.826
V 0.344 0.284 0.552
V 0.842 0.986 0.948
V 0.158 0.347 0.054
V 0.657 0.049 0.445
V 0.344 0.951 0.554
V 0.840 0.655 0.948
V 0.160 0.011 0.054
V 0.657 0.716 0.444
V 0.345 0.617 0.553
V 0.840 0.321 0.948
V 0.158 0.679 0.055
V 0.659 0.383 0.444
Cl 0.979 0.223 0.099
Cl 0.823 0.142 0.499
Cl 0.020 0.110 0.902
Cl 0.774 0.056 0.293
Cl 0.224 0.274 0.703
Cl 0.524 0.043 0.598
Cl 0.479 0.291 0.400
Cl 0.277 0.257 0.206
Cl 0.179 0.192 0.498
Cl 0.722 0.075 0.796
Cl 0.677 0.188 0.003
Cl 0.323 0.142 0.002
Cl 0.980 0.891 0.100
Cl 0.823 0.809 0.498
Cl 0.020 0.776 0.902
Cl 0.774 0.728 0.291
Cl 0.227 0.937 0.707
Cl 0.525 0.709 0.598
Cl 0.476 0.957 0.400
Cl 0.286 0.918 0.204
Cl 0.178 0.857 0.501
Cl 0.716 0.748 0.798
Cl 0.677 0.856 0.006
Cl 0.324 0.807 0.999
Cl 0.978 0.557 0.100
Cl 0.825 0.477 0.497
Cl 0.019 0.443 0.902
Cl 0.779 0.397 0.293
Cl 0.229 0.607 0.706
Cl 0.525 0.376 0.597
Cl 0.478 0.624 0.400
Cl 0.276 0.590 0.207
Cl 0.179 0.524 0.498
Cl 0.714 0.413 0.798
Cl 0.675 0.525 0.003
Cl 0.321 0.478 0.998
Rb has 9 Cl at 3.17–3.74 Å; K has 8 or 9 Cl at 3.09–3.76 Å (uncounted ones from 3.76); Tl has 8 Cl at 3.12–3.41 Å; V has 6 Cl at 2.43–2.54 Å.
Volume 23.78 Å³/atom. Energy +4.8 meV/atom.
By those neighbours, the Rb polyhedra share corners, edges and faces with one another and form chains; the K polyhedra share corners, edges and faces with one another and form sheets; the Tl polyhedra share corners, edges and faces with one another and form sheets; the V polyhedra share edges with one another and form chains. All the bonds between cations and anions together form a three-dimensional network.

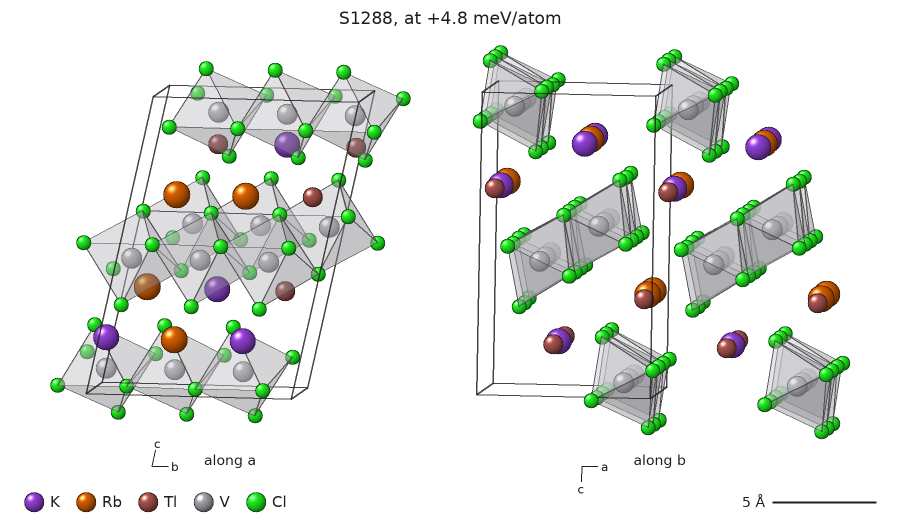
S1288, at +4.8 meV/atom, seen along a (left) and along b (right), with its conventional cell outlined. Polyhedra are drawn round V, and the bonds of Rb, K and Tl are left out.

S1339, with 30 atoms in the cell that was calculated:
P1; a 6.909, b 6.956, c 17.965, α 100.2, β 90.1, γ 119.7
K 0.974 0.940 0.749
K 0.602 0.964 0.248
Rb 0.620 0.154 0.576
Rb 0.159 0.164 0.077
Tl 0.406 0.729 0.914
Tl 0.955 0.743 0.417
V 0.287 0.450 0.498
V 0.682 0.331 0.827
V 0.293 0.554 0.669
V 0.785 0.450 0.998
V 0.283 0.349 0.327
V 0.894 0.572 0.169
Cl 0.919 0.248 0.904
Cl 0.111 0.177 0.583
Cl 0.417 0.410 0.764
Cl 0.872 0.713 0.910
Cl 0.617 0.647 0.595
Cl 0.494 0.939 0.751
Cl 0.416 0.213 0.924
Cl 0.145 0.675 0.573
Cl 0.947 0.468 0.732
Cl 0.425 0.220 0.422
Cl 0.695 0.189 0.088
Cl 0.160 0.497 0.234
Cl 0.470 0.724 0.414
Cl 0.156 0.682 0.071
Cl 0.084 0.966 0.245
Cl 0.958 0.257 0.401
Cl 0.657 0.655 0.093
Cl 0.633 0.442 0.267
Rb has 11 Cl at 3.25–3.88 Å; K has 8 Cl at 3.13–3.60 Å; Tl has 10 Cl at 3.15–3.75 Å; V has 6 Cl at 2.45–2.49 Å.
Volume 24.48 Å³/atom. Energy +7.4 meV/atom.
By those neighbours, the Rb polyhedra share corners with one another and form sheets; the K polyhedra share corners with one another and form chains; the Tl polyhedra share corners with one another and form sheets; the V polyhedra share corners and faces with one another and form a three-dimensional network. All the bonds between cations and anions together form a three-dimensional network.

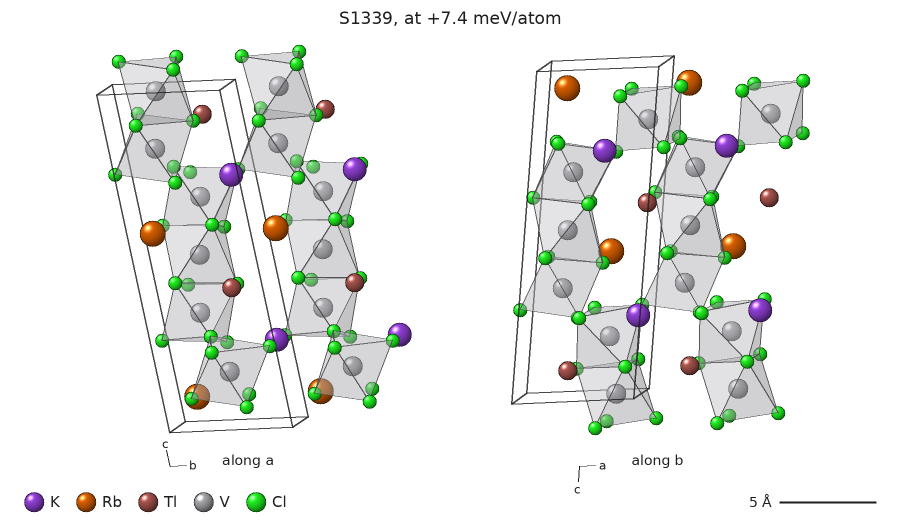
S1339, at +7.4 meV/atom, seen along a (left) and along b (right), with its conventional cell outlined. Polyhedra are drawn round V, and the bonds of Rb, K and Tl are left out.

The lowest state's formation energy from the elements is -1.641 eV per atom. It lies at +4.1 meV/atom against the lowest mixture of the competing phases that were tried. At 0 K in this potential, KRbTlV3Cl9 is unstable against decomposition into KVCl3, TlVCl3 and RbVCl3. In this potential, at 100, 200 and 300 K KRbTlV3Cl9 is within 5 meV/atom of KVCl3, RbVCl3 and TlVCl3, which is taken as too close to call; at 450, 600, 750 and 900 K it would not split into KVCl3, RbVCl3 and TlVCl3.
